# Permittivity and Born charges: K2CrPdO5, polymorph S43

The nominal charges in K2CrPdO5 are K +1, Cr +6, Pd +2 and O -2.

## The electrons' response

A steady field polarises the electrons while the nuclei stay where they are. Density-functional perturbation theory gives that response, local fields included, here in r²SCAN in our DFT code, starting from a mesh of 5×4×2 k-points. The cell is the one that was relaxed for the vibrations, in r²SCAN+rVV10, and the axes are its Cartesian ones. The gap in this run is 1.02 eV.

It returned the following, as our script lays it out, with the sites numbered from 0 in the order O1, O2, O3, O4, O5, O6, O7, O8, O9, O10, O11, O12, O13, O14, O15, O16, O17, O18, O19, O20, K1, K2, K3, K4, K5, K6, K7, K8, Cr1, Cr2, Cr3, Cr4, Pd1, Pd2, Pd3, Pd4.

```
  ε∞ (high-frequency dielectric tensor):
        3.851846    -0.000000    -0.025579
       -0.000000     7.916553    -0.000000
       -0.025579    -0.000000     4.367487
  Born effective charges Z* (e; rows j = field, columns β = displacement):
    site 0:
         -3.408069     0.000000    -0.013811
          0.000000    -0.555996    -0.000000
          0.800145    -0.000000    -0.684696
    site 1:
         -3.408069     0.000000    -0.013811
          0.000000    -0.555996    -0.000000
          0.800145    -0.000000    -0.684696
    site 2:
         -2.345116     0.000000     1.369026
          0.000000    -0.561654    -0.000000
          0.306808    -0.000000    -1.070734
    site 3:
         -2.345116     0.000000     1.369026
          0.000000    -0.561654    -0.000000
          0.306808    -0.000000    -1.070734
    site 4:
         -1.097172     0.000000    -0.839248
          0.000000    -0.592164    -0.000000
         -1.191374    -0.000000    -3.381880
    site 5:
         -1.097172     0.000000    -0.839248
          0.000000    -0.592164    -0.000000
         -1.191374    -0.000000    -3.381880
    site 6:
         -0.738681     0.000000    -0.180300
          0.000000    -0.447168    -0.000000
         -1.028478    -0.000000    -3.081064
    site 7:
         -0.738681     0.000000    -0.180300
          0.000000    -0.447168    -0.000000
         -1.028478    -0.000000    -3.081064
    site 8:
         -1.362726     0.011038    -0.105064
         -0.339570    -2.319124     0.646220
          0.066241     0.245264    -0.886937
    site 9:
         -1.362726    -0.011038    -0.105064
          0.339570    -2.319124    -0.646220
          0.066241    -0.245264    -0.886937
    site 10:
         -1.362726     0.011038    -0.105064
         -0.339570    -2.319124     0.646220
          0.066241     0.245264    -0.886937
    site 11:
         -1.362726    -0.011038    -0.105064
          0.339570    -2.319124    -0.646220
          0.066241    -0.245264    -0.886937
    site 12:
         -0.927182     0.558965     0.032341
          1.436872    -2.545504    -0.122251
         -0.325554     0.339585    -0.673047
    site 13:
         -0.456925     0.221701     0.155700
          0.341406    -2.164474    -0.958615
          0.168719    -0.581909    -0.818565
    site 14:
         -0.456925    -0.221701     0.155700
         -0.341406    -2.164474     0.958615
          0.168719     0.581909    -0.818565
    site 15:
         -0.927182    -0.558965     0.032341
         -1.436872    -2.545504     0.122251
         -0.325554    -0.339585    -0.673047
    site 16:
         -0.456925     0.221701     0.155700
          0.341406    -2.164474    -0.958615
          0.168719    -0.581909    -0.818565
    site 17:
         -0.927182     0.558965     0.032341
          1.436872    -2.545504    -0.122251
         -0.325554     0.339585    -0.673047
    site 18:
         -0.927182    -0.558965     0.032341
         -1.436872    -2.545504     0.122251
         -0.325554    -0.339585    -0.673047
    site 19:
         -0.456925    -0.221701     0.155700
         -0.341406    -2.164474     0.958615
          0.168719     0.581909    -0.818565
    site 20:
          1.623531     0.000000     0.017637
          0.000000     1.145610     0.000000
         -0.146686     0.000000     1.279770
    site 21:
          1.619173     0.000000     0.138248
          0.000000     1.180370     0.000000
          0.060794     0.000000     1.266450
    site 22:
          1.619173     0.000000     0.138248
          0.000000     1.180370     0.000000
          0.060794     0.000000     1.266450
    site 23:
          1.623531     0.000000     0.017637
          0.000000     1.145610     0.000000
         -0.146686     0.000000     1.279770
    site 24:
          1.326146     0.000000    -0.282449
          0.000000     1.156947     0.000000
         -0.171739     0.000000     1.416589
    site 25:
          1.326146     0.000000    -0.282449
          0.000000     1.156947     0.000000
         -0.171739     0.000000     1.416589
    site 26:
          1.338601     0.000000     0.225289
          0.000000     1.205902     0.000000
          0.130134     0.000000     1.283170
    site 27:
          1.338601     0.000000     0.225289
          0.000000     1.205902     0.000000
          0.130134     0.000000     1.283170
    site 28:
          2.885108     0.000000    -0.053770
          0.000000     3.624096     0.000000
          0.195311     0.000000     3.252840
    site 29:
          3.152880     0.000000    -0.418305
          0.000000     4.067981     0.000000
          0.995511     0.000000     3.357781
    site 30:
          3.152880     0.000000    -0.418305
          0.000000     4.067981     0.000000
          0.995511     0.000000     3.357781
    site 31:
          2.885108     0.000000    -0.053770
          0.000000     3.624096     0.000000
          0.195311     0.000000     3.252840
    site 32:
          0.587681     0.000000    -0.396508
          0.000000     1.883543     0.000000
         -0.390846     0.000000     0.611670
    site 33:
          0.587681     0.000000    -0.396508
          0.000000     1.883543     0.000000
         -0.390846     0.000000     0.611670
    site 34:
          0.549585     0.000000     0.268235
          0.000000     1.950739     0.000000
          0.621606     0.000000     0.507201
    site 35:
          0.549585     0.000000     0.268235
          0.000000     1.950739     0.000000
          0.621606     0.000000     0.507201
  Z* charge neutrality: 0.01908901 e pre-enforcement
  ε∞ is read to err by 0.046316, Z* by 0.009103 e
```

This build chooses its own k-points for the field. Its relative estimates, times the values, put the error of ε∞ at 0.0463 and that of the charges at 0.0091 e.

The principal values of the electronic permittivity ε∞ are 3.851, 4.369 and 7.917, with a mean of 5.379. Their square roots, 1.962, 2.090 and 2.814, are the refractive indices well below the gap and above the vibrations.

## Born charges

A Born charge Z*(αβ) is the dipole along α that appears for each Å that the atom moves along β, which is also the force along β in a field along α. The charges have to sum to zero over the cell. Our DFT code's raw ones missed that by 0.019 e, which it took off itself. The printed tensors come to the following in e, for one atom of each site:

| Site | Atoms | Mean | Principal values of the symmetric part |
| --- | --- | --- | --- |
| O1 | 2 | -1.550 | -3.46 -0.63 -0.56 |
| O3 | 2 | -1.326 | -2.76 -0.66 -0.56 |
| O5 | 2 | -1.690 | -3.77 -0.71 -0.59 |
| O7 | 2 | -1.422 | -3.23 -0.59 -0.45 |
| O9 | 4 | -1.523 | -2.47 -1.35 -0.75 |
| O13 | 4 | -1.382 | -3.03 -0.69 -0.42 |
| O14 | 4 | -1.147 | -2.56 -0.48 -0.39 |
| K1 | 2 | 1.350 | 1.15 1.27 1.64 |
| K2 | 2 | 1.355 | 1.18 1.24 1.65 |
| K5 | 2 | 1.300 | 1.14 1.16 1.60 |
| K7 | 2 | 1.276 | 1.13 1.21 1.49 |
| Cr1 | 2 | 3.254 | 2.87 3.27 3.62 |
| Cr2 | 2 | 3.526 | 2.95 3.56 4.07 |
| Pd1 | 2 | 1.028 | 0.21 0.99 1.88 |
| Pd3 | 2 | 1.003 | 0.08 0.97 1.95 |

The mean Born charges are -1.41 on O (nominally -2), +1.32 on K (nominally +1), +3.39 on Cr (nominally +6) and +1.02 on Pd (nominally +2). A Born charge differs from the ion's own charge because electrons shift along the bonds as their lengths change. The nominal charges are only those assumed for the formula, and needn't be the ions' own.

## The lattice's part

In a slow field the ions move too, along the modes that were calculated for the vibrations at Γ. A mode with the mass-weighted eigenvector e has the dipole p(α) = Σ Z*(αβ) e(β)/√m, summed over the atoms, and adds 4π(e²/4πε₀) p(α) p(β)/(V ω²) to the permittivity, where e²/4πε₀ = 14.400 eV Å.

For the mode that adds most, at 87 cm⁻¹ (Bu), |p|² is 0.13049 e²/amu, ω² is 0.02785 eV/Å²/amu and V is 541.53 Å³. So it adds 4π × 14.400 × 0.13049/(541.53 × 0.02785) = 1.566 to the trace, or 0.522 to the mean. All the real modes that carry a dipole follow.

| cm⁻¹ | Symmetry | Dipole p (e/√amu) | Δε xx | yy | zz | yz | xz | xy | Mean |
| --- | --- | --- | --- | --- | --- | --- | --- | --- | --- |
| 54.8 | Au | 0.0000 -0.1382 0.0000 | 0.000 | 0.577 | 0.000 | 0.000 | 0.000 | 0.000 | 0.192 |
| 64.7 | Bu | 0.0213 0.0000 0.0295 | 0.010 | 0.000 | 0.019 | 0.000 | 0.014 | 0.000 | 0.010 |
| 66.1 | Au | 0.0000 -0.1255 0.0000 | 0.000 | 0.327 | 0.000 | 0.000 | 0.000 | 0.000 | 0.109 |
| 76.7 | Au | 0.0000 -0.0712 0.0000 | 0.000 | 0.078 | 0.000 | 0.000 | 0.000 | 0.000 | 0.026 |
| 81.9 | Bu | -0.0170 0.0000 0.0389 | 0.004 | 0.000 | 0.021 | 0.000 | -0.009 | 0.000 | 0.008 |
| 87.0 | Bu | -0.3188 0.0000 0.1698 | 1.220 | 0.000 | 0.346 | 0.000 | -0.650 | 0.000 | 0.522 |
| 92.7 | Bu | -0.0286 0.0000 -0.2219 | 0.009 | 0.000 | 0.521 | 0.000 | 0.067 | 0.000 | 0.176 |
| 108.7 | Bu | 0.0396 0.0000 -0.0382 | 0.012 | 0.000 | 0.011 | 0.000 | -0.012 | 0.000 | 0.008 |
| 118.1 | Au | 0.0000 -0.1024 0.0000 | 0.000 | 0.068 | 0.000 | 0.000 | 0.000 | 0.000 | 0.023 |
| 118.8 | Bu | 0.1647 0.0000 0.2438 | 0.175 | 0.000 | 0.382 | 0.000 | 0.258 | 0.000 | 0.186 |
| 126.4 | Au | 0.0000 -0.4522 0.0000 | 0.000 | 1.164 | 0.000 | 0.000 | 0.000 | 0.000 | 0.388 |
| 130.6 | Bu | 0.2162 0.0000 0.2350 | 0.249 | 0.000 | 0.294 | 0.000 | 0.271 | 0.000 | 0.181 |
| 131.1 | Au | 0.0000 0.2015 0.0000 | 0.000 | 0.215 | 0.000 | 0.000 | 0.000 | 0.000 | 0.072 |
| 134.3 | Au | 0.0000 0.0763 0.0000 | 0.000 | 0.029 | 0.000 | 0.000 | 0.000 | 0.000 | 0.010 |
| 136.6 | Bu | -0.4118 0.0000 0.0821 | 0.826 | 0.000 | 0.033 | 0.000 | -0.165 | 0.000 | 0.286 |
| 149.3 | Bu | -0.0532 0.0000 -0.0002 | 0.012 | 0.000 | 0.000 | 0.000 | 0.000 | 0.000 | 0.004 |
| 150.7 | Au | 0.0000 -0.2568 0.0000 | 0.000 | 0.264 | 0.000 | 0.000 | 0.000 | 0.000 | 0.088 |
| 157.0 | Bu | -0.0979 0.0000 0.2391 | 0.035 | 0.000 | 0.211 | 0.000 | -0.086 | 0.000 | 0.082 |
| 158.2 | Au | 0.0000 -0.1153 0.0000 | 0.000 | 0.048 | 0.000 | 0.000 | 0.000 | 0.000 | 0.016 |
| 165.1 | Bu | -0.0964 0.0000 0.0759 | 0.031 | 0.000 | 0.019 | 0.000 | -0.024 | 0.000 | 0.017 |
| 169.8 | Bu | 0.2646 0.0000 0.3106 | 0.221 | 0.000 | 0.304 | 0.000 | 0.259 | 0.000 | 0.175 |
| 177.5 | Au | 0.0000 0.0592 0.0000 | 0.000 | 0.010 | 0.000 | 0.000 | 0.000 | 0.000 | 0.003 |
| 186.5 | Bu | 0.1899 0.0000 0.1412 | 0.094 | 0.000 | 0.052 | 0.000 | 0.070 | 0.000 | 0.049 |
| 191.4 | Bu | -0.2609 0.0000 0.2863 | 0.169 | 0.000 | 0.203 | 0.000 | -0.185 | 0.000 | 0.124 |
| 223.1 | Bu | 0.0490 0.0000 0.1280 | 0.004 | 0.000 | 0.030 | 0.000 | 0.011 | 0.000 | 0.011 |
| 243.9 | Au | 0.0000 -0.3492 0.0000 | 0.000 | 0.186 | 0.000 | 0.000 | 0.000 | 0.000 | 0.062 |
| 251.2 | Au | 0.0000 -0.1034 0.0000 | 0.000 | 0.015 | 0.000 | 0.000 | 0.000 | 0.000 | 0.005 |
| 252.8 | Bu | 0.3270 0.0000 0.0090 | 0.152 | 0.000 | 0.000 | 0.000 | 0.004 | 0.000 | 0.051 |
| 312.5 | Bu | 0.0964 0.0000 -0.4033 | 0.009 | 0.000 | 0.151 | 0.000 | -0.036 | 0.000 | 0.053 |
| 339.2 | Au | 0.0000 -0.1841 0.0000 | 0.000 | 0.027 | 0.000 | 0.000 | 0.000 | 0.000 | 0.009 |
| 347.0 | Au | 0.0000 0.1468 0.0000 | 0.000 | 0.016 | 0.000 | 0.000 | 0.000 | 0.000 | 0.005 |
| 356.4 | Bu | 0.0075 0.0000 0.1475 | 0.000 | 0.000 | 0.016 | 0.000 | 0.001 | 0.000 | 0.005 |
| 368.5 | Bu | -0.0469 0.0000 -0.0552 | 0.001 | 0.000 | 0.002 | 0.000 | 0.002 | 0.000 | 0.001 |
| 388.6 | Bu | -0.0736 0.0000 0.0870 | 0.003 | 0.000 | 0.005 | 0.000 | -0.004 | 0.000 | 0.003 |
| 393.2 | Bu | -0.0560 0.0000 0.1710 | 0.002 | 0.000 | 0.017 | 0.000 | -0.006 | 0.000 | 0.006 |
| 406.4 | Bu | 0.1951 0.0000 0.0229 | 0.021 | 0.000 | 0.000 | 0.000 | 0.002 | 0.000 | 0.007 |
| 412.6 | Au | 0.0000 -0.2864 0.0000 | 0.000 | 0.044 | 0.000 | 0.000 | 0.000 | 0.000 | 0.015 |
| 414.7 | Bu | 0.0765 0.0000 -0.1010 | 0.003 | 0.000 | 0.005 | 0.000 | -0.004 | 0.000 | 0.003 |
| 422.3 | Au | 0.0000 -0.2047 0.0000 | 0.000 | 0.021 | 0.000 | 0.000 | 0.000 | 0.000 | 0.007 |
| 461.1 | Au | 0.0000 0.1232 0.0000 | 0.000 | 0.006 | 0.000 | 0.000 | 0.000 | 0.000 | 0.002 |
| 554.7 | Bu | -0.7596 0.0000 -0.0363 | 0.170 | 0.000 | 0.000 | 0.000 | 0.008 | 0.000 | 0.057 |
| 557.5 | Au | 0.0000 -1.2836 0.0000 | 0.000 | 0.482 | 0.000 | 0.000 | 0.000 | 0.000 | 0.161 |
| 608.9 | Bu | -0.0083 0.0000 -0.4055 | 0.000 | 0.000 | 0.040 | 0.000 | 0.001 | 0.000 | 0.013 |
| 880.4 | Bu | 0.0313 0.0000 -0.6608 | 0.000 | 0.000 | 0.051 | 0.000 | -0.002 | 0.000 | 0.017 |
| 884.2 | Bu | -0.0968 0.0000 0.0789 | 0.001 | 0.000 | 0.001 | 0.000 | -0.001 | 0.000 | 0.001 |
| 886.0 | Au | 0.0000 1.7029 0.0000 | 0.000 | 0.336 | 0.000 | 0.000 | 0.000 | 0.000 | 0.112 |
| 914.3 | Au | 0.0000 -1.2236 0.0000 | 0.000 | 0.163 | 0.000 | 0.000 | 0.000 | 0.000 | 0.054 |
| 917.3 | Bu | -1.1119 0.0000 -0.1410 | 0.134 | 0.000 | 0.002 | 0.000 | 0.017 | 0.000 | 0.045 |
| 928.0 | Bu | 0.0289 0.0000 -1.8724 | 0.000 | 0.000 | 0.370 | 0.000 | -0.006 | 0.000 | 0.123 |
| 951.2 | Bu | -1.4627 0.0000 -0.0278 | 0.215 | 0.000 | 0.000 | 0.000 | 0.004 | 0.000 | 0.072 |
| 977.9 | Bu | 0.1341 0.0000 0.5175 | 0.002 | 0.000 | 0.025 | 0.000 | 0.007 | 0.000 | 0.009 |

With ε∞, the static permittivity is:

```
 7.634   0.000  -0.219
 0.000  11.994   0.000
-0.219   0.000   7.500
```

Its principal values are 7.34, 7.80 and 11.99, with a mean of 9.04, of which the lattice gives 41%. It is the value at fixed cell shape, harmonic and at 0 K.

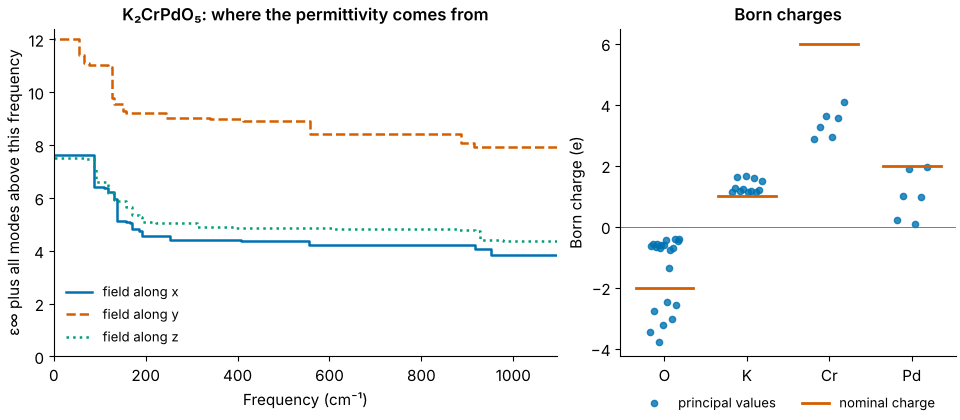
Left: the diagonal entries of the permittivity of polymorph S43 of K2CrPdO5, as ε∞ plus what each real polar mode adds, summed from the highest mode down, so that they reach the static values at zero frequency. Right: the three principal values of the Born charge of each site, by element.

## Longitudinal modes

A long longitudinal wave of polarisation carries its own field, which stiffens it. For a wave along the unit vector q, the dynamical matrix gains 4π(e²/4πε₀) (q·p)(q·p)′/(V q·ε∞·q) between any two polar modes. The table has the polar modes' frequencies in cm⁻¹, in order, without that field and for waves along each axis. A row needn't be one mode throughout, since the field mixes them.

| No field | q along x | q along y | q along z |
| --- | --- | --- | --- |
| 54.8 | 54.8 | 56.1 | 54.8 |
| 64.7 | 64.8 | 64.7 | 64.8 |
| 66.1 | 66.1 | 67.1 | 66.1 |
| 76.7 | 76.7 | 77.0 | 76.7 |
| 81.9 | 81.9 | 81.9 | 81.9 |
| 87.0 | 92.5 | 87.0 | 88.2 |
| 92.7 | 93.8 | 92.7 | 96.3 |
| 108.7 | 108.8 | 108.7 | 108.8 |
| 118.1 | 118.1 | 118.3 | 118.1 |
| 118.8 | 119.9 | 118.8 | 121.6 |
| 126.4 | 126.4 | 129.8 | 126.4 |
| 130.6 | 131.1 | 130.6 | 131.1 |
| 131.1 | 131.6 | 133.8 | 133.8 |
| 134.3 | 134.3 | 136.4 | 134.3 |
| 136.6 | 147.2 | 136.6 | 137.4 |
| 149.3 | 150.0 | 149.3 | 149.3 |
| 150.7 | 150.7 | 153.5 | 150.7 |
| 157.0 | 157.8 | 157.0 | 158.2 |
| 158.2 | 158.2 | 159.0 | 159.3 |
| 165.1 | 165.4 | 165.1 | 165.2 |
| 169.8 | 174.6 | 169.8 | 175.1 |
| 177.5 | 177.5 | 177.6 | 177.5 |
| 186.5 | 187.8 | 186.5 | 187.2 |
| 191.4 | 198.8 | 191.4 | 197.9 |
| 223.1 | 223.3 | 223.1 | 224.1 |
| 243.9 | 243.9 | 246.4 | 243.9 |
| 251.2 | 251.2 | 251.6 | 251.2 |
| 252.8 | 258.5 | 252.8 | 252.9 |
| 312.5 | 312.9 | 312.5 | 317.7 |
| 339.2 | 339.2 | 339.7 | 339.2 |
| 347.0 | 347.0 | 347.3 | 347.0 |
| 356.4 | 356.4 | 356.4 | 357.0 |
| 368.5 | 368.6 | 368.5 | 368.6 |
| 388.6 | 388.7 | 388.6 | 388.7 |
| 393.2 | 393.2 | 393.2 | 394.0 |
| 406.4 | 407.4 | 406.4 | 406.5 |
| 412.6 | 412.6 | 413.5 | 412.6 |
| 414.7 | 414.9 | 414.7 | 415.0 |
| 422.3 | 422.3 | 422.9 | 422.3 |
| 461.1 | 461.1 | 461.3 | 461.1 |
| 554.7 | 557.5 | 554.7 | 554.7 |
| 557.5 | 565.9 | 573.1 | 557.5 |
| 608.9 | 608.9 | 608.9 | 611.4 |
| 880.4 | 880.4 | 880.4 | 883.0 |
| 884.2 | 884.3 | 884.2 | 884.4 |
| 886.0 | 886.0 | 898.1 | 886.0 |
| 914.3 | 914.3 | 917.3 | 914.3 |
| 917.3 | 925.2 | 928.0 | 917.4 |
| 928.0 | 928.0 | 931.2 | 951.2 |
| 951.2 | 977.1 | 951.2 | 963.0 |
| 977.9 | 987.4 | 977.9 | 987.6 |

The Lyddane–Sachs–Teller relation checks the bookkeeping: the product of the squared frequencies with the field, over that without it, has to equal ε(0)/ε∞ along q. Along x the product is 1.982, and 7.634/3.852 = 1.982. Along y the product is 1.515, and 11.994/7.917 = 1.515. Along z the product is 1.717, and 7.500/4.367 = 1.717.

Over all directions the highest polar vibration reaches 991 cm⁻¹, against 978 without the field.

## Error bars

The response was calculated again on the same structure in HSE06, from a mesh of 4×3×2, to see how much rests on the functional. That run printed:

```
  ε∞ (high-frequency dielectric tensor):
        3.486392    -0.000000    -0.003453
       -0.000000     5.484674    -0.000000
       -0.003453    -0.000000     3.757014
  Born effective charges Z* (e; rows j = field, columns β = displacement):
    site 0:
        -3.35703    0.00000   -0.01594
         0.00000   -0.62888   -0.00000
         0.55432   -0.00000   -0.66781
    site 1:
        -3.35703    0.00000   -0.01594
         0.00000   -0.62888   -0.00000
         0.55432   -0.00000   -0.66781
    site 2:
        -2.31365    0.00000    1.36454
         0.00000   -0.64067   -0.00000
         0.49884   -0.00000   -1.22262
    site 3:
        -2.31365    0.00000    1.36454
         0.00000   -0.64067   -0.00000
         0.49884   -0.00000   -1.22262
    site 4:
        -1.05974    0.00000   -0.78587
         0.00000   -0.61191   -0.00000
        -1.07677   -0.00000   -3.18103
    site 5:
        -1.05974    0.00000   -0.78587
         0.00000   -0.61191   -0.00000
        -1.07677   -0.00000   -3.18103
    site 6:
        -0.79818    0.00000   -0.30334
         0.00000   -0.52137   -0.00000
        -0.95462   -0.00000   -2.95610
    site 7:
        -0.79818    0.00000   -0.30334
         0.00000   -0.52137   -0.00000
        -0.95462   -0.00000   -2.95610
    site 8:
        -1.33551    0.01977   -0.11584
        -0.20289   -2.30656    0.80855
         0.07693    0.36502   -1.08886
    site 9:
        -1.33551   -0.01977   -0.11584
         0.20289   -2.30656   -0.80855
         0.07693   -0.36502   -1.08886
    site 10:
        -1.33551    0.01977   -0.11584
        -0.20289   -2.30656    0.80855
         0.07693    0.36502   -1.08886
    site 11:
        -1.33551   -0.01977   -0.11584
         0.20289   -2.30656   -0.80855
         0.07693   -0.36502   -1.08886
    site 12:
        -1.08907    0.76993   -0.07817
         1.55086   -2.72335    0.21765
        -0.43559    0.48254   -0.75406
    site 13:
        -0.60006    0.43124    0.27959
         0.68915   -2.45902   -1.13795
         0.30095   -0.81472   -0.94731
    site 14:
        -0.60006   -0.43124    0.27959
        -0.68915   -2.45902    1.13795
         0.30095    0.81472   -0.94731
    site 15:
        -1.08907   -0.76993   -0.07817
        -1.55086   -2.72335   -0.21765
        -0.43559   -0.48254   -0.75406
    site 16:
        -0.60006    0.43124    0.27959
         0.68915   -2.45902   -1.13795
         0.30095   -0.81472   -0.94731
    site 17:
        -1.08907    0.76993   -0.07817
         1.55086   -2.72335    0.21765
        -0.43559    0.48254   -0.75406
    site 18:
        -1.08907   -0.76993   -0.07817
        -1.55086   -2.72335   -0.21765
        -0.43559   -0.48254   -0.75406
    site 19:
        -0.60006   -0.43124    0.27959
        -0.68915   -2.45902    1.13795
         0.30095    0.81472   -0.94731
    site 20:
         1.58493    0.00000    0.02689
         0.00000    1.18765    0.00000
        -0.09167    0.00000    1.31058
    site 21:
         1.59842    0.00000    0.12227
         0.00000    1.19640    0.00000
         0.03532    0.00000    1.30675
    site 22:
         1.59842    0.00000    0.12227
         0.00000    1.19640    0.00000
         0.03532    0.00000    1.30675
    site 23:
         1.58493    0.00000    0.02689
         0.00000    1.18765    0.00000
        -0.09167    0.00000    1.31058
    site 24:
         1.33505    0.00000   -0.27486
         0.00000    1.17297    0.00000
        -0.16710    0.00000    1.39042
    site 25:
         1.33505    0.00000   -0.27486
         0.00000    1.17297    0.00000
        -0.16710    0.00000    1.39042
    site 26:
         1.36093    0.00000    0.21411
         0.00000    1.19139    0.00000
         0.10925    0.00000    1.27135
    site 27:
         1.36093    0.00000    0.21411
         0.00000    1.19139    0.00000
         0.10925    0.00000    1.27135
    site 28:
         3.11461    0.00000   -0.11065
         0.00000    3.90402    0.00000
         0.13550    0.00000    3.40352
    site 29:
         3.37746    0.00000   -0.38929
         0.00000    4.24281    0.00000
         0.91119    0.00000    3.42743
    site 30:
         3.37746    0.00000   -0.38929
         0.00000    4.24281    0.00000
         0.91119    0.00000    3.42743
    site 31:
         3.11461    0.00000   -0.11065
         0.00000    3.90402    0.00000
         0.13550    0.00000    3.40352
    site 32:
         0.63273    0.00000   -0.45319
         0.00000    2.19562    0.00000
        -0.59232    0.00000    0.71832
    site 33:
         0.63273    0.00000   -0.45319
         0.00000    2.19562    0.00000
        -0.59232    0.00000    0.71832
    site 34:
         0.57375    0.00000    0.43416
         0.00000    2.28984    0.00000
         0.75346    0.00000    0.77963
    site 35:
         0.57375    0.00000    0.43416
         0.00000    2.28984    0.00000
         0.75346    0.00000    0.77963
  Z* charge neutrality: 3.653e-1 e pre-enforcement
  solved inside a basis spanned on kpoints, on 6×4×2 k-points, taken by the longest dipole's decay: ε∞ is read to err by 5.9e-2, Z* by 2.1e-1 e
```

Its mean ε∞ is 4.2427, and its Born charges differ from the first run's by at most 0.348 e. Our DFT code puts this run's own error in ε∞ at 0.059.

The mean of ε∞ is 5.38 ± 0.05. Worked out again, it changes by 0.046 with ε∞ raised by the program's estimate of its error. With the field's response in HSE06 instead it is 4.24, which the error bar leaves out.

The mean static permittivity is 9.04 ± 0.06. Worked out again, it changes by 0.025 with every frequency raised by 0.17%, as the tests moved the first frozen mode, with its noise added in quadrature; by 0.016 with the Born charges raised by the program's estimate of their error; by 0.046 with ε∞ raised by the program's estimate of its error. In quadrature those give 0.055. With the field's response in HSE06 instead it is 7.93, which the error bar leaves out.

The error bars are numerical, and rounded up. They leave out the functional's own error, which is usually the larger, and all effects of temperature.

```
Our DFT code, r²SCAN, ε∞ and the Born charges: 36 atoms (P2_1/m at rest), 5×4×2 k-points, 500 eV, 5 s on one NVIDIA H100 GPU
Our DFT code, HSE06, ε∞ and the Born charges: 36 atoms (P2_1/m at rest), 4×3×2 k-points, 500 eV, 28.7 min on one NVIDIA H100 GPU
```

## Limits

The static value is harmonic, at 0 K and fixed cell shape, and leaves out any conduction by ions or electrons. The gap in r²SCAN is 1.02 eV. Such functionals usually make gaps too narrow, which makes ε∞ too high.
